# Adsorption of small molecules: Mn2Zn3Cu2Ni2Cl18, polymorph F2

The nominal charges in Mn2Zn3Cu2Ni2Cl18 are Mn +2, Zn +2, Cu +2, Ni +2 and Cl -1.

## Set-up

The slabs are cut from S469, the ordering of polymorph F2 that stands for the most weight at 300 K, 75%. Its indices are those of the surface energies.

The adsorption energy is E = E_both − E_slab − E_molecule, which is negative where the molecule binds. It bears on how the crystal takes to air, and on its use as a sensor or a catalyst.

The face is (001), on its best cut. It is the upper side of the (001) slab, whose other side differs and isn't searched. It is in a slab of 108 atoms whose surface cell is 12.46 by 12.16 Å at 79.0°, with one molecule in it. The sites are searched in PET-MAD, an open machine-learned potential trained on r²SCAN, with the D3 dispersion correction added. In each try the molecule is turned at random, lowered at a random place until it touches, and relaxed together with 2 of the slab's atoms. Those over 4 Å under the top are held. So are the magnetic atoms and their nearest neighbours, out to 1.15 times each one's shortest distance, where PET-OMat had relaxed them, since PET-MAD has no spin. Any binding to them is therefore unsure, in either direction. Water is also started split, as OH and H. A molecule counts as split if its own bonds have changed. After each try the molecule is taken away and the face relaxed again. If that lies over 0.05 eV under the clean face, the molecule has also set off a change of the face, and E_slab is the changed face's energy. A try doesn't count if it gains over 6 eV, if it only swaps an H with the slab, or if the molecule or a piece of it ends over 4.5 Å from the slab.

## The search

PET-MAD returned −414.6970 eV for the clean slab, and the following for the molecules alone.

| Molecule | Energy (eV) | Bonds (Å) |
| --- | --- | --- |
| H₂O | −15.3019 | O–H 0.96, O–H 0.96 |
| CO₂ | −24.7570 | C–O 1.16, C–O 1.16 |
| CO | −16.0395 | O–C 1.13 |
| NH₃ | −20.7768 | N–H 1.01, N–H 1.01, N–H 1.01 |

### H₂O

The contacts are the shortest distance from each of the molecule's elements to the slab, and name the molecule's atom first. The height is its mean above the face's outermost atom.

| Started | Ended | Energy (eV) | E_slab (eV) | Adsorption energy (eV) | Its bonds (Å) | Closest contacts (Å) | Height (Å) | Face's largest move (Å) | Counts |
| --- | --- | --- | --- | --- | --- | --- | --- | --- | --- |
| whole | whole | −430.5763 | −414.6970 | −0.577 | O–H 0.97, O–H 0.97 | O–Zn 2.11, H–Zn 2.64 | −2.11 | 0.54 | yes |
| whole | whole | −430.5755 | −414.6970 | −0.577 | O–H 0.97, O–H 0.97 | O–Zn 2.10, H–Zn 2.62 | −2.15 | 0.57 | yes |
| whole | whole | −430.3016 | −414.6970 | −0.303 | O–H 0.96, O–H 0.96 | O–Zn 2.29, H–Cl 2.68 | 1.07 | 0.32 | yes |
| whole | whole | −430.2761 | −414.6970 | −0.277 | O–H 0.96, O–H 0.97 | O–Zn 2.31, H–Cl 2.59 | 0.94 | 0.35 | yes |
| split | whole | −430.1433 | −414.6970 | −0.144 | O–H 0.96, O–H 0.96 | H–Cl 2.56, O–Cl 3.50 | 0.42 | 0.01 | yes |
| whole | whole | −430.1343 | −414.6970 | −0.135 | O–H 0.96, O–H 0.96 | H–Cl 2.67, O–Cl 3.46 | 0.76 | 0.02 | yes |
| whole | whole | −430.1203 | −414.6970 | −0.121 | O–H 0.96, O–H 0.96 | H–Cl 2.58, O–Cl 3.22 | 0.42 | 0.06 | yes |
| split | whole | −430.0887 | −414.6970 | −0.090 | O–H 0.96, O–H 0.96 | H–Cl 2.70, O–Cl 3.64 | 2.87 | 0.02 | yes |
| whole | whole | −430.0861 | −414.6970 | −0.087 | O–H 0.96, O–H 0.96 | H–Cl 2.57, O–Cl 3.34 | −0.70 | 0.01 | yes |
| split | whole | −430.0853 | −414.6970 | −0.086 | O–H 0.96, O–H 0.96 | H–Cl 2.60, O–Cl 3.34 | −0.82 | 0.01 | yes |
| whole | whole | −430.0787 | −414.6970 | −0.080 | O–H 0.96, O–H 0.96 | H–Cl 2.50, O–Cl 3.46 | 1.49 | 0.02 | yes |
| whole | whole | −430.0772 | −414.6970 | −0.078 | O–H 0.96, O–H 0.96 | H–Cl 2.76, O–Cl 3.59 | 2.20 | 0.02 | yes |
| whole | whole | −430.0708 | −414.6970 | −0.072 | O–H 0.96, O–H 0.96 | H–Cl 2.51, O–Cl 3.47 | 1.44 | 0.01 | yes |
| whole | whole | −430.0572 | −414.6970 | −0.058 | O–H 0.96, O–H 0.96 | H–Cl 2.74, O–Cl 3.51 | 2.77 | 0.02 | yes |
| whole | whole | −430.0238 | −414.6970 | −0.025 | O–H 0.96, O–H 0.96 | H–Cl 2.91, O–Cl 3.46 | −0.23 | 0.01 | yes |
| whole | whole | −430.0136 | −414.6970 | −0.015 | O–H 0.96, O–H 0.96 | H–Cl 3.20, O–Cl 3.76 | 2.69 | 0.02 | yes |
| whole | whole | −430.0035 | −414.6970 | −0.004 | O–H 0.96, O–H 0.96 | H–Cl 2.62, O–Cl 3.58 | 2.38 | 0.02 | yes |
| split | split | −428.4950 | −414.6970 | 1.504 | O–H 0.96 | H–Cl 1.33, O–Zn 1.80 | −1.04 | 1.86 | yes |
| split | split | −428.2630 | −414.6970 | 1.736 | O–H 0.96 | H–Cl 1.30, O–Zn 1.79 | −2.37 | 1.63 | yes |
| split | split | −428.2527 | −414.6970 | 1.746 | O–H 0.96 | H–Cl 1.29, O–Zn 1.78 | −0.03 | 1.92 | yes, though still falling |
| split | split | −428.2300 | −414.6970 | 1.769 | O–H 0.96 | H–Cl 1.29, O–Zn 1.79 | 1.21 | 1.80 | yes |
| split | split | −427.9977 | −414.6970 | 2.001 | O–H 0.96 | H–Mn 1.48, O–Zn 1.83 | −2.25 | 1.19 | yes |
| split | split | −427.5012 | −414.6970 | 2.498 | O–H 0.96 | H–Mn 1.46, O–Zn 1.82 | −0.48 | 1.23 | yes |
| split | split | −427.1707 | −414.6970 | 2.828 | O–H 0.96 | H–Cl 1.33, O–Zn 1.83 | −2.08 | 1.10 | yes |
| split | split | −426.6101 | −414.6970 | 3.389 | O–H 0.92 | H–Cl 1.44, O–Cl 2.69 | 0.83 | 0.18 | yes, though still falling |
| split | split | −426.0351 | −414.6970 | 3.964 | O–H 0.97 | H–Cl 1.48, O–Cl 2.06 | −0.16 | 0.37 | yes |
| split | split | −425.9446 | −414.6970 | 4.054 | O–H 1.00 | H–Cl 1.35, O–Cl 2.30 | 0.42 | 0.63 | yes, though still falling |
| split | split | −425.7372 | −414.6970 | 4.262 | O–H 0.97 | H–Cl 1.33, O–Cl 2.03 | −1.86 | 0.03 | yes, though still falling |

### CO₂

| Started | Ended | Energy (eV) | E_slab (eV) | Adsorption energy (eV) | Its bonds (Å) | Closest contacts (Å) | Height (Å) | Face's largest move (Å) | Counts |
| --- | --- | --- | --- | --- | --- | --- | --- | --- | --- |
| whole | whole | −439.8294 | −414.6970 | −0.375 | C–O 1.16, C–O 1.16 | O–Zn 2.83, C–Cl 3.29 | −1.13 | 0.04 | yes |
| whole | whole | −439.8292 | −414.6970 | −0.375 | C–O 1.16, C–O 1.16 | O–Zn 2.85, C–Cl 3.29 | −1.13 | 0.04 | yes |
| whole | whole | −439.7759 | −414.6970 | −0.322 | C–O 1.16, C–O 1.16 | O–Zn 3.14, C–Cl 3.29 | 1.32 | 0.03 | yes |
| whole | whole | −439.7554 | −414.6970 | −0.301 | C–O 1.16, C–O 1.16 | C–Cl 3.19, O–Cl 3.26 | 0.85 | 0.02 | yes |
| whole | whole | −439.7079 | −414.6970 | −0.254 | C–O 1.16, C–O 1.16 | C–Cl 3.23, O–Cl 3.32 | −0.31 | 0.01 | yes |
| whole | whole | −439.6645 | −414.6970 | −0.210 | C–O 1.16, C–O 1.16 | O–Cl 3.36, C–Cl 3.38 | 2.85 | 0.01 | yes |
| whole | whole | −439.6581 | −414.6970 | −0.204 | C–O 1.16, C–O 1.16 | C–Cl 3.33, O–Cl 3.51 | 2.18 | 0.01 | yes |
| whole | whole | −439.6529 | −414.6970 | −0.199 | C–O 1.16, C–O 1.16 | C–Cl 3.28, O–Cl 3.42 | −0.04 | 0.01 | yes |
| whole | whole | −439.6521 | −414.6970 | −0.198 | C–O 1.16, C–O 1.16 | O–Zn 3.14, C–Cl 3.30 | 2.08 | 0.02 | yes |
| whole | whole | −439.6320 | −414.6970 | −0.178 | C–O 1.16, C–O 1.16 | O–Cl 3.41, C–Cl 3.51 | 2.84 | 0.00 | yes |
| whole | whole | −439.6299 | −414.6970 | −0.176 | C–O 1.16, C–O 1.16 | O–Cl 3.38, C–Cl 3.58 | 1.94 | 0.01 | yes |
| whole | whole | −439.6247 | −414.6970 | −0.171 | C–O 1.16, C–O 1.16 | O–Cl 3.27, C–Cl 3.86 | 0.68 | 0.00 | yes |
| whole | whole | −439.6192 | −414.6970 | −0.165 | C–O 1.16, C–O 1.16 | O–Cl 3.34, C–Cl 3.50 | 1.90 | 0.01 | yes |
| whole | whole | −439.6061 | −414.6970 | −0.152 | C–O 1.16, C–O 1.16 | C–Cl 3.34, O–Cl 3.47 | 2.49 | 0.01 | yes |

### CO

| Started | Ended | Energy (eV) | E_slab (eV) | Adsorption energy (eV) | Its bonds (Å) | Closest contacts (Å) | Height (Å) | Face's largest move (Å) | Counts |
| --- | --- | --- | --- | --- | --- | --- | --- | --- | --- |
| whole | whole | −430.8539 | −414.6970 | −0.117 | O–C 1.13 | C–Cl 3.46, O–Cl 3.70 | 0.22 | 0.01 | yes |
| whole | whole | −430.8531 | −414.6970 | −0.117 | O–C 1.12 | C–Cl 3.40, O–Cl 3.60 | 1.22 | 0.01 | yes |
| whole | whole | −430.8391 | −414.6970 | −0.103 | O–C 1.12 | C–Cl 3.10, O–Cl 3.33 | −0.83 | 0.03 | yes |
| whole | whole | −430.8283 | −414.6970 | −0.092 | O–C 1.12 | O–Zn 3.33, C–Cl 3.50 | −1.06 | 0.01 | yes |
| whole | whole | −430.8252 | −414.6970 | −0.089 | O–C 1.12 | O–Cl 3.41, C–Cl 3.51 | 0.96 | 0.01 | yes |
| whole | whole | −430.8165 | −414.6970 | −0.080 | O–C 1.13 | O–Cl 3.44, C–Cl 3.53 | 2.32 | 0.01 | yes |
| whole | whole | −430.8157 | −414.6970 | −0.079 | O–C 1.13 | C–Cl 3.43, O–Cl 3.58 | 1.60 | 0.01 | yes |
| whole | whole | −430.8119 | −414.6970 | −0.075 | O–C 1.12 | O–Cl 3.34, C–Cl 3.54 | −0.29 | 0.00 | yes |
| whole | whole | −430.8021 | −414.6970 | −0.066 | O–C 1.12 | C–Cl 3.36, O–Cl 3.46 | −0.08 | 0.01 | yes |
| whole | whole | −430.7958 | −414.6970 | −0.059 | O–C 1.12 | C–Cl 3.57, O–Cl 3.60 | 2.00 | 0.01 | yes |
| whole | whole | −430.7941 | −414.6970 | −0.058 | O–C 1.12 | O–Cl 3.45, C–Cl 3.56 | 2.78 | 0.00 | yes |
| whole | whole | −430.7920 | −414.6970 | −0.055 | O–C 1.12 | C–Cl 3.45, O–Cl 3.54 | 3.01 | 0.01 | yes |
| whole | whole | −430.7877 | −414.6970 | −0.051 | O–C 1.13 | O–Cl 3.34, C–Cl 3.54 | 1.78 | 0.00 | yes |
| whole | whole | −430.7850 | −414.6970 | −0.049 | O–C 1.13 | C–Cl 3.63, O–Cl 3.70 | 2.89 | 0.00 | yes |

### NH₃

| Started | Ended | Energy (eV) | E_slab (eV) | Adsorption energy (eV) | Its bonds (Å) | Closest contacts (Å) | Height (Å) | Face's largest move (Å) | Counts |
| --- | --- | --- | --- | --- | --- | --- | --- | --- | --- |
| whole | whole | −436.2622 | −414.6970 | −0.788 | N–H 1.01, N–H 1.01, N–H 1.02 | N–Zn 2.11, H–Cl 2.53 | 1.37 | 0.72 | yes |
| whole | whole | −435.7247 | −414.6970 | −0.251 | N–H 1.01, N–H 1.01, N–H 1.01 | H–Cl 2.71, N–Cl 3.34 | −0.80 | 0.01 | yes |
| whole | whole | −435.6629 | −414.6970 | −0.189 | N–H 1.01, N–H 1.01, N–H 1.01 | H–Cl 2.96, N–Cl 3.42 | 1.08 | 0.03 | yes |
| whole | whole | −435.6602 | −414.6970 | −0.186 | N–H 1.01, N–H 1.01, N–H 1.01 | H–Cl 2.86, N–Cl 3.85 | 1.64 | 0.01 | yes |
| whole | whole | −435.6601 | −414.6970 | −0.186 | N–H 1.01, N–H 1.01, N–H 1.01 | H–Cl 3.00, N–Cl 3.61 | 0.24 | 0.01 | yes |
| whole | whole | −435.6561 | −414.6970 | −0.182 | N–H 1.01, N–H 1.01, N–H 1.01 | H–Cl 3.11, N–Cl 3.38 | 0.17 | 0.01 | yes |
| whole | whole | −435.6523 | −414.6970 | −0.178 | N–H 1.01, N–H 1.01, N–H 1.01 | H–Cl 2.97, N–Cl 3.50 | 0.01 | 0.01 | yes |
| whole | whole | −435.6430 | −414.6970 | −0.169 | N–H 1.01, N–H 1.01, N–H 1.01 | H–Cl 2.87, N–Cl 3.46 | −0.77 | 0.02 | yes |
| whole | whole | −435.6056 | −414.6970 | −0.132 | N–H 1.01, N–H 1.01, N–H 1.01 | H–Cl 3.16, N–Cl 3.81 | 2.90 | 0.01 | yes |
| whole | whole | −435.5977 | −414.6970 | −0.124 | N–H 1.01, N–H 1.01, N–H 1.01 | H–Cl 3.65, N–Cl 4.04 | 2.88 | 0.01 | yes |
| whole | whole | −435.5943 | −414.6970 | −0.120 | N–H 1.01, N–H 1.01, N–H 1.01 | H–Cl 3.08, N–Cl 3.92 | 3.05 | 0.01 | yes |
| whole | whole | −435.5925 | −414.6970 | −0.119 | N–H 1.01, N–H 1.01, N–H 1.01 | H–Cl 3.47, N–Cl 4.04 | 2.44 | 0.01 | yes |
| whole | whole | −435.5901 | −414.6970 | −0.116 | N–H 1.01, N–H 1.01, N–H 1.01 | H–Cl 2.95, N–Cl 3.77 | 3.25 | 0.01 | yes |
| whole | whole | −435.5877 | −414.6970 | −0.114 | N–H 1.01, N–H 1.01, N–H 1.01 | H–Cl 3.11, N–Cl 3.99 | 2.05 | 0.01 | yes |

For the most strongly bound try, NH₃, E = −436.2622 − (−414.6970) − (−20.7768) = −0.788 eV. The whole search took 5 minutes on a machine with 60 CPU cores.

## Result

| Molecule | PET-MAD (eV) | Closest contacts (Å) |
| --- | --- | --- |
| NH₃ | −0.79 | N–Zn 2.11, H–Cl 2.53 |
| H₂O | −0.58 | O–Zn 2.11, H–Zn 2.64 |
| CO₂ | −0.38 | O–Zn 2.83, C–Cl 3.29 |
| CO | −0.12 | C–Cl 3.46, O–Cl 3.70 |
| H₂O, split | 1.50 | H–Cl 1.33, O–Zn 1.80 |

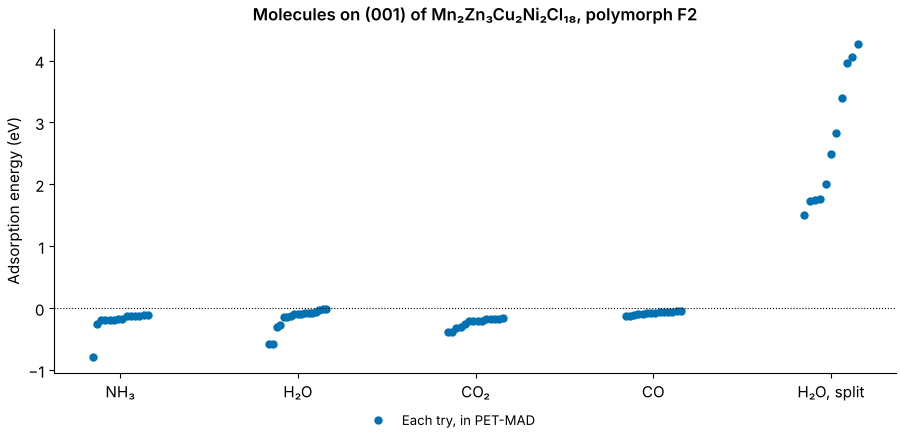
The adsorption energy at the end of each try that counts. Below zero the molecule is bound.

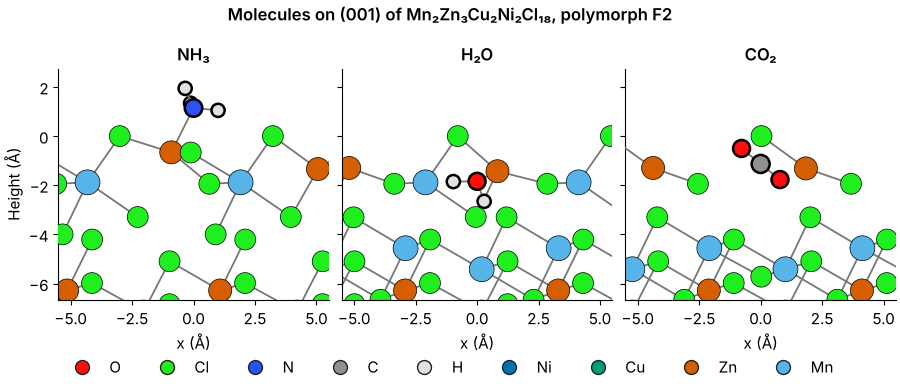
The geometries of the most strongly bound molecules in PET-MAD, seen along y, with a slice of the slab 7.2 Å deep. The molecule's atoms have heavy outlines and are drawn in front, and heights are from the face's outermost atom, which can lie outside the slice.

## Limits

These are static energies at 0 K for one molecule in each cell, with no zero-point energy or entropy. No barrier to splitting was calculated, and a search from random starts can miss the lowest site. Molecules with a spin, such as O₂, were left out, as PET-MAD has none. CO₂ was only started straight, and its lowest try stayed nearly so. Bent and bonded to the face, it might bind far more strongly. Under H₂O, split, an atom of the face moves 1.9 Å. No try has a value in DFT, so these have no error bar.

## Warnings and later runs

These are from the report's output for this calculation, and apply here too.

PET-MAD usually overbinds CO₂. On other faces, DFT bound it more weakly in 95% of 257 checks, by a median of 0.15 eV, or 28%.
